# Thermal expansion and heat capacity: CaNi5Sn3, polymorph S1

CaNi5Sn3 is treated as an alloy, with no charges.

The phonons here are calculated in the learned interatomic potential that was used for the structure search.

A harmonic crystal doesn't expand. A real one does because its frequencies change with strain, so that straining it can lower the phonons' free energy at the cost of some elastic energy. Two routes are taken. The first expands to first order about the static structure, which gives every direction. The second finds the least of the free energy over several volumes, which also gives the bulk modulus against temperature, but it keeps the static shape of the cell at each volume. Neither includes the change of frequency that the phonons' own amplitudes bring.

## Polymorph S1

The structure (P-62m, 18 atoms) was taken from DFT and relaxed again in the learned potential, since phonons need a structure at rest in the forces that are used. Its volume went from 16.226 to 16.436 Å³ per atom, a change of 1.3%, and the furthest that an atom moved within the cell was 0.024 Å. The conventional cell is then a = 8.999, b = 8.999 and c = 4.219 Å, with α = 90.0°, β = 90.0° and γ = 120.0°.

The force constants come from moving each of the 18 atoms of the primitive cell by ±0.02 Å along three axes, in a supercell of 2520 atoms whose shortest repeat is 37.0 Å. On a mesh of 14×8×8 wave vectors, which avoids Γ, the frequencies reach 8.56 THz and average 4.81 THz. The lowest is 0.29 THz, so none is imaginary.

The mesh's modes are spread as follows, per atom of the crystal. Each mode is divided among the elements by their shares of its kinetic energy.

| Frequency (THz) | All | Ca | Ni | Sn |
| --- | --- | --- | --- | --- |
| 0.29 to 0.57 | 0.0017 | 0.0001 | 0.0007 | 0.0009 |
| 0.57 to 0.86 | 0.0045 | 0.0002 | 0.0019 | 0.0024 |
| 0.86 to 1.14 | 0.0094 | 0.0005 | 0.0039 | 0.0051 |
| 1.14 to 1.43 | 0.0193 | 0.0008 | 0.0078 | 0.0108 |
| 1.43 to 1.71 | 0.0301 | 0.0012 | 0.0100 | 0.0189 |
| 1.71 to 2.00 | 0.0849 | 0.0020 | 0.0169 | 0.0660 |
| 2.00 to 2.28 | 0.0862 | 0.0027 | 0.0251 | 0.0584 |
| 2.28 to 2.57 | 0.1338 | 0.0057 | 0.0446 | 0.0834 |
| 2.57 to 2.85 | 0.1724 | 0.0077 | 0.0613 | 0.1034 |
| 2.85 to 3.14 | 0.1339 | 0.0044 | 0.0377 | 0.0918 |
| 3.14 to 3.42 | 0.1451 | 0.0041 | 0.0444 | 0.0966 |
| 3.42 to 3.71 | 0.1471 | 0.0028 | 0.0641 | 0.0801 |
| 3.71 to 4.00 | 0.0830 | 0.0016 | 0.0507 | 0.0307 |
| 4.00 to 4.28 | 0.1482 | 0.0039 | 0.1120 | 0.0323 |
| 4.28 to 4.57 | 0.0913 | 0.0152 | 0.0591 | 0.0169 |
| 4.57 to 4.85 | 0.1825 | 0.0627 | 0.0935 | 0.0264 |
| 4.85 to 5.14 | 0.2411 | 0.0564 | 0.1593 | 0.0253 |
| 5.14 to 5.42 | 0.1823 | 0.0807 | 0.0866 | 0.0150 |
| 5.42 to 5.71 | 0.1302 | 0.0396 | 0.0745 | 0.0162 |
| 5.71 to 5.99 | 0.1715 | 0.0269 | 0.1232 | 0.0214 |
| 5.99 to 6.28 | 0.1003 | 0.0064 | 0.0753 | 0.0186 |
| 6.28 to 6.56 | 0.1187 | 0.0039 | 0.0961 | 0.0186 |
| 6.56 to 6.85 | 0.1011 | 0.0022 | 0.0792 | 0.0197 |
| 6.85 to 7.13 | 0.0768 | 0.0005 | 0.0581 | 0.0182 |
| 7.13 to 7.42 | 0.0739 | 0.0005 | 0.0512 | 0.0223 |
| 7.42 to 7.71 | 0.1342 | 0.0003 | 0.0944 | 0.0394 |
| 7.71 to 7.99 | 0.1168 | 0.0001 | 0.0805 | 0.0363 |
| 7.99 to 8.28 | 0.0629 | 0.0000 | 0.0432 | 0.0197 |
| 8.28 to 8.56 | 0.0169 | 0.0000 | 0.0115 | 0.0054 |

### Heat capacity and entropy

With x = hν/kT, a mode adds k·x²eˣ/(eˣ − 1)² to the heat capacity, k[x/(eˣ − 1) − ln(1 − e⁻ˣ)] to the entropy, and hν/2 + kT ln(1 − e⁻ˣ) to the free energy. These are averaged over the mesh, and given per atom. The mean square frequency is 26.46 THz², which corresponds to a Debye temperature of (h/k)·√(5⟨ν²⟩/3) = 319 K.

| T (K) | Free energy (meV) | Energy (meV) | Entropy (k) | Cv (k) | Cv (J/(g K)) |
| --- | --- | --- | --- | --- | --- |
| 0 | 29.87 | 29.87 | 0.0000 | 0.0000 | 0.0000 |
| 30 | 29.80 | 30.08 | 0.1065 | 0.3093 | 0.0336 |
| 40 | 29.66 | 30.46 | 0.2316 | 0.5793 | 0.0629 |
| 50 | 29.39 | 31.08 | 0.3917 | 0.8665 | 0.0940 |
| 75 | 28.05 | 33.67 | 0.8694 | 1.5040 | 0.1632 |
| 100 | 25.63 | 37.42 | 1.3677 | 1.9505 | 0.2116 |
| 125 | 22.18 | 41.96 | 1.8366 | 2.2428 | 0.2433 |
| 150 | 17.75 | 47.01 | 2.2637 | 2.4353 | 0.2642 |
| 200 | 6.36 | 58.04 | 2.9985 | 2.6574 | 0.2883 |
| 250 | −7.90 | 69.76 | 3.6051 | 2.7725 | 0.3008 |
| 300 | −24.57 | 81.86 | 4.1170 | 2.8387 | 0.3080 |
| 350 | −43.28 | 94.19 | 4.5579 | 2.8800 | 0.3125 |
| 400 | −63.77 | 106.66 | 4.9444 | 2.9074 | 0.3154 |
| 450 | −85.83 | 119.23 | 5.2880 | 2.9264 | 0.3175 |
| 500 | −109.29 | 131.87 | 5.5970 | 2.9401 | 0.3190 |
| 600 | −159.90 | 157.29 | 6.1348 | 2.9582 | 0.3210 |
| 700 | −214.79 | 182.83 | 6.5917 | 2.9692 | 0.3222 |
| 800 | −273.34 | 208.45 | 6.9887 | 2.9764 | 0.3229 |
| 900 | −335.10 | 234.12 | 7.3396 | 2.9813 | 0.3235 |
| 1000 | −399.73 | 259.83 | 7.6539 | 2.9848 | 0.3239 |

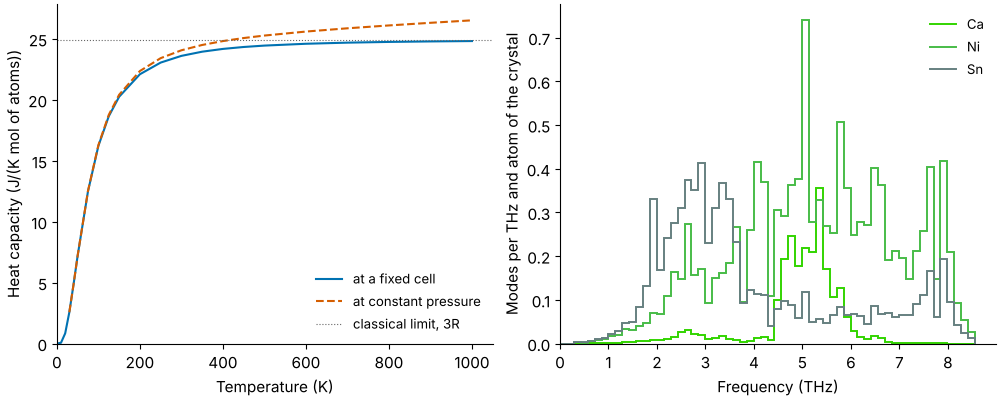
The lattice's heat capacity in S1 (left), and the density of the phonons from which it comes, divided among the elements by their shares of each mode's kinetic energy (right).

### Stiffness

The cell was strained by ±0.6% in each of the six Voigt directions, with shears as engineering strains, and its atoms were relaxed each time. x, y and z are the Cartesian axes in which the conventional cell's unit vectors are a = (0.500, −0.866, 0.000), b = (0.500, 0.866, 0.000), c = (0.000, 0.000, 1.000). Stresses are in GPa, and positive in tension.

| Strain | xx | yy | zz | yz | xz | xy | Energy (meV/atom) | Largest shift (Å) |
| --- | --- | --- | --- | --- | --- | --- | --- | --- |
| +xx | 1.042 | 0.473 | 0.441 | 0.000 | 0.000 | 0.000 | 0.323 | 0.006 |
| −xx | −1.091 | −0.497 | −0.456 | 0.000 | 0.000 | 0.000 | 0.333 | 0.006 |
| +yy | 0.477 | 1.038 | 0.441 | 0.000 | 0.000 | 0.000 | 0.322 | 0.006 |
| −yy | −0.493 | −1.096 | −0.456 | 0.000 | 0.000 | 0.000 | 0.334 | 0.006 |
| +zz | 0.436 | 0.436 | 1.117 | 0.000 | 0.000 | 0.000 | 0.346 | 0.006 |
| −zz | −0.461 | −0.461 | −1.153 | 0.000 | 0.000 | 0.000 | 0.353 | 0.007 |
| +yz | −0.002 | −0.001 | −0.006 | 0.273 | 0.000 | 0.000 | 0.084 | 0.005 |
| −yz | −0.002 | −0.001 | −0.006 | −0.273 | 0.000 | 0.000 | 0.084 | 0.005 |
| +xz | −0.001 | −0.002 | −0.006 | 0.000 | 0.272 | 0.000 | 0.084 | 0.005 |
| −xz | −0.001 | −0.002 | −0.006 | 0.000 | −0.272 | 0.000 | 0.084 | 0.005 |
| +xy | −0.006 | −0.002 | −0.001 | 0.000 | 0.000 | 0.290 | 0.089 | 0.005 |
| −xy | −0.006 | −0.002 | −0.001 | 0.000 | 0.000 | −0.290 | 0.089 | 0.005 |

Each column of the stiffness is the difference between two such stresses over 0.012. So C₁₁ = (1.042 − (−1.091))/0.012 = 177.7 GPa. Making the matrix symmetric and giving it the relaxed structure's symmetry changes no entry by more than 0.1 GPa.

| C (GPa) | xx | yy | zz | yz | xz | xy |
| --- | --- | --- | --- | --- | --- | --- |
| xx | 177.7 | 80.9 | 74.7 | 0.0 | 0.0 | 0.0 |
| yy | 80.9 | 177.7 | 74.7 | 0.0 | 0.0 | 0.0 |
| zz | 74.7 | 74.7 | 189.2 | 0.0 | 0.0 | 0.0 |
| yz | 0.0 | 0.0 | 0.0 | 45.4 | 0.0 | 0.0 |
| xz | 0.0 | 0.0 | 0.0 | 0.0 | 45.4 | 0.0 |
| xy | 0.0 | 0.0 | 0.0 | 0.0 | 0.0 | 48.4 |

Its least eigenvalue is 45.4 GPa, so it resists every strain. Its inverse is the compliance S, and one over the sum of S's upper left nine entries is the static bulk modulus under even pressure, 111.7 GPa.

### Grüneisen parameters

The force constants were calculated again in each of the twelve strained cells. A mode with eigenvector e and angular frequency ω then has γᵢ = −⟨e|∂D/∂εᵢ|e⟩/(2ω²) = −∂ln ω/∂εᵢ, where D is the dynamical matrix, and its volume parameter is the mean of γ along x, y and z. The optical modes at Γ are these. Each tensor is given the relaxed structure's symmetry, since a supercell can have less. Modes within 0.005 THz share their mean.

| Mode | THz | Mostly | γ xx | γ yy | γ zz | γ volume |
| --- | --- | --- | --- | --- | --- | --- |
| 4 | 2.19 | Sn 88% | 1.17 | 1.17 | 0.41 | 0.92 |
| 5 | 2.19 | Sn 88% | 1.17 | 1.17 | 0.41 | 0.92 |
| 6 | 2.48 | Sn 54% | 0.51 | 0.51 | 3.98 | 1.66 |
| 7 | 2.48 | Sn 54% | 0.51 | 0.51 | 3.98 | 1.66 |
| 8 | 2.59 | Ni 66% | 0.63 | 0.63 | 6.92 | 2.73 |
| 9 | 2.78 | Sn 65% | 1.22 | 1.22 | 0.69 | 1.04 |
| 10 | 2.79 | Sn 82% | 0.78 | 0.78 | 3.16 | 1.57 |
| 11 | 2.79 | Sn 82% | 0.78 | 0.78 | 3.16 | 1.57 |
| 12 | 2.87 | Sn 63% | 1.12 | 1.12 | 1.76 | 1.33 |
| 13 | 2.88 | Sn 63% | 1.12 | 1.12 | 1.76 | 1.33 |
| 14 | 3.04 | Sn 70% | 2.61 | 2.61 | 0.14 | 1.79 |
| 15 | 3.05 | Ni 50% | 0.72 | 0.72 | 6.39 | 2.61 |
| 16 | 3.51 | Sn 65% | 0.90 | 0.90 | 0.64 | 0.81 |
| 17 | 3.60 | Sn 83% | 1.89 | 1.89 | 0.72 | 1.50 |
| 18 | 3.67 | Ni 68% | 1.64 | 1.64 | 1.65 | 1.64 |
| 19 | 3.67 | Ni 68% | 1.64 | 1.64 | 1.65 | 1.64 |
| 20 | 4.13 | Ni 86% | 2.86 | 2.86 | 0.71 | 2.14 |
| 21 | 4.13 | Ni 86% | 2.86 | 2.86 | 0.71 | 2.14 |
| 22 | 4.45 | Ni 77% | 2.52 | 2.52 | 1.93 | 2.33 |
| 23 | 4.45 | Ca 99% | 2.52 | 2.52 | 1.93 | 2.33 |
| 24 | 4.68 | Ni 49% | 1.87 | 1.87 | 1.35 | 1.70 |
| 25 | 4.68 | Ni 50% | 1.87 | 1.87 | 1.35 | 1.70 |
| 26 | 4.79 | Ca 78% | 1.55 | 1.55 | 2.08 | 1.73 |
| 27 | 4.96 | Ni 59% | 2.08 | 2.08 | 1.41 | 1.86 |
| 28 | 4.97 | Ni 59% | 2.08 | 2.08 | 1.41 | 1.86 |
| 29 | 5.00 | Ni 90% | 2.45 | 2.45 | 0.55 | 1.82 |
| 30 | 5.02 | Ni 83% | 1.05 | 1.05 | 3.07 | 1.72 |
| 31 | 5.02 | Ni 83% | 1.05 | 1.05 | 3.07 | 1.72 |
| 32 | 5.36 | Ca 64% | 2.58 | 2.58 | 0.95 | 2.04 |
| 33 | 5.36 | Ca 63% | 2.58 | 2.58 | 0.95 | 2.04 |
| 34 | 5.69 | Ca 52% | 2.39 | 2.39 | 0.90 | 1.89 |
| 35 | 5.70 | Ca 52% | 2.39 | 2.39 | 0.90 | 1.89 |
| 36 | 5.74 | Ni 94% | 1.83 | 1.83 | 1.70 | 1.79 |
| 37 | 5.84 | Ni 57% | 2.96 | 2.96 | 1.54 | 2.48 |
| 38 | 5.84 | Ni 57% | 2.96 | 2.96 | 1.54 | 2.48 |
| 39 | 5.95 | Ni 100% | 0.93 | 0.93 | 3.40 | 1.75 |
| 40 | 6.05 | Ni 96% | 1.92 | 1.92 | 2.06 | 1.97 |
| 41 | 6.15 | Ni 64% | 1.25 | 1.25 | 3.22 | 1.91 |
| 42 | 6.44 | Ni 57% | 1.51 | 1.51 | 1.12 | 1.38 |
| 43 | 6.47 | Ni 72% | 2.25 | 2.25 | 0.97 | 1.82 |
| 44 | 6.47 | Ni 72% | 2.25 | 2.25 | 0.97 | 1.82 |
| 45 | 6.97 | Ni 90% | 2.31 | 2.31 | 0.77 | 1.79 |
| 46 | 6.97 | Ni 90% | 2.31 | 2.31 | 0.77 | 1.79 |
| 47 | 7.00 | Ni 87% | 1.26 | 1.26 | 3.68 | 2.07 |
| 48 | 7.00 | Ni 87% | 1.26 | 1.26 | 3.68 | 2.07 |
| 49 | 7.32 | Ni 58% | 2.21 | 2.21 | 1.34 | 1.92 |
| 50 | 7.33 | Ni 58% | 2.21 | 2.21 | 1.34 | 1.92 |
| 51 | 7.87 | Ni 67% | 1.12 | 1.12 | 2.75 | 1.66 |
| 52 | 7.87 | Ni 67% | 1.12 | 1.12 | 2.75 | 1.66 |
| 53 | 8.09 | Ni 69% | 2.84 | 2.84 | 0.81 | 2.17 |
| 54 | 8.14 | Ni 70% | 1.23 | 1.23 | 2.97 | 1.81 |

Over the whole mesh, with the branches numbered by frequency at each wave vector:

| Branch | Range (THz) | Mean γ | Its standard deviation | Heat capacity at 300 K (k) | Mostly |
| --- | --- | --- | --- | --- | --- |
| 1 | 0.29 to 1.97 | 1.23 | 0.22 | 0.994 | Sn 71% |
| 2 | 0.31 to 1.98 | 1.16 | 0.21 | 0.994 | Sn 73% |
| 3 | 0.55 to 2.54 | 1.13 | 0.33 | 0.991 | Sn 61% |
| 4 | 1.69 to 2.55 | 1.11 | 0.23 | 0.990 | Sn 67% |
| 5 | 1.84 to 2.65 | 1.15 | 0.16 | 0.989 | Sn 63% |
| 6 | 1.91 to 2.74 | 1.26 | 0.23 | 0.988 | Sn 62% |
| 7 | 2.18 to 2.83 | 1.31 | 0.25 | 0.987 | Sn 63% |
| 8 | 2.33 to 2.90 | 1.37 | 0.29 | 0.986 | Sn 65% |
| 9 | 2.54 to 2.93 | 1.65 | 0.50 | 0.985 | Sn 56% |
| 10 | 2.61 to 2.96 | 1.57 | 0.36 | 0.983 | Sn 64% |
| 11 | 2.75 to 3.15 | 1.40 | 0.18 | 0.982 | Sn 68% |
| 12 | 2.85 to 3.23 | 1.50 | 0.16 | 0.981 | Sn 70% |
| 13 | 2.96 to 3.34 | 1.51 | 0.19 | 0.979 | Sn 66% |
| 14 | 2.99 to 3.50 | 1.54 | 0.22 | 0.977 | Sn 69% |
| 15 | 3.11 to 3.50 | 1.62 | 0.23 | 0.976 | Sn 64% |
| 16 | 3.38 to 3.72 | 1.66 | 0.27 | 0.974 | Sn 59% |
| 17 | 3.47 to 3.77 | 2.01 | 0.49 | 0.973 | Sn 57% |
| 18 | 3.59 to 3.95 | 1.71 | 0.09 | 0.971 | Ni 58% |
| 19 | 3.70 to 4.03 | 1.83 | 0.11 | 0.968 | Ni 67% |
| 20 | 3.97 to 4.36 | 2.00 | 0.09 | 0.965 | Ni 78% |
| 21 | 4.06 to 4.40 | 2.01 | 0.14 | 0.964 | Ni 77% |
| 22 | 4.08 to 4.44 | 2.05 | 0.12 | 0.962 | Ni 70% |
| 23 | 4.44 to 4.66 | 1.80 | 0.29 | 0.958 | Ni 61% |
| 24 | 4.47 to 4.74 | 1.67 | 0.26 | 0.956 | Ni 52% |
| 25 | 4.53 to 4.79 | 1.68 | 0.24 | 0.954 | Ni 49% |
| 26 | 4.65 to 4.84 | 1.99 | 0.19 | 0.953 | Ni 52% |
| 27 | 4.67 to 5.03 | 1.88 | 0.20 | 0.951 | Ni 66% |
| 28 | 4.80 to 5.07 | 1.76 | 0.12 | 0.949 | Ni 57% |
| 29 | 4.95 to 5.10 | 1.74 | 0.11 | 0.948 | Ni 63% |
| 30 | 5.01 to 5.11 | 1.69 | 0.11 | 0.947 | Ni 70% |
| 31 | 5.04 to 5.28 | 1.87 | 0.20 | 0.946 | Ni 74% |
| 32 | 5.08 to 5.36 | 1.96 | 0.16 | 0.944 | Ni 51% |
| 33 | 5.16 to 5.40 | 2.02 | 0.13 | 0.942 | Ca 48% |
| 34 | 5.34 to 5.65 | 2.00 | 0.11 | 0.940 | Ni 47% |
| 35 | 5.37 to 5.69 | 2.05 | 0.12 | 0.939 | Ni 53% |
| 36 | 5.41 to 5.78 | 2.09 | 0.23 | 0.936 | Ni 61% |
| 37 | 5.55 to 5.83 | 2.10 | 0.19 | 0.933 | Ni 68% |
| 38 | 5.64 to 5.89 | 2.06 | 0.15 | 0.932 | Ni 68% |
| 39 | 5.65 to 6.02 | 2.11 | 0.13 | 0.930 | Ni 67% |
| 40 | 5.80 to 6.19 | 1.97 | 0.08 | 0.926 | Ni 67% |
| 41 | 5.83 to 6.46 | 2.00 | 0.11 | 0.922 | Ni 79% |
| 42 | 6.00 to 6.59 | 1.88 | 0.18 | 0.919 | Ni 77% |
| 43 | 6.12 to 6.60 | 1.93 | 0.10 | 0.917 | Ni 81% |
| 44 | 6.35 to 6.75 | 1.86 | 0.12 | 0.913 | Ni 83% |
| 45 | 6.36 to 6.89 | 1.84 | 0.10 | 0.911 | Ni 84% |
| 46 | 6.71 to 7.33 | 1.78 | 0.07 | 0.903 | Ni 71% |
| 47 | 6.92 to 7.51 | 1.86 | 0.09 | 0.898 | Ni 73% |
| 48 | 6.97 to 7.51 | 1.82 | 0.13 | 0.897 | Ni 74% |
| 49 | 7.35 to 7.68 | 1.83 | 0.13 | 0.887 | Ni 71% |
| 50 | 7.35 to 7.77 | 1.82 | 0.14 | 0.885 | Ni 69% |
| 51 | 7.54 to 7.87 | 1.76 | 0.11 | 0.882 | Ni 70% |
| 52 | 7.72 to 8.09 | 1.81 | 0.09 | 0.877 | Ni 69% |
| 53 | 7.73 to 8.18 | 1.91 | 0.10 | 0.875 | Ni 69% |
| 54 | 7.99 to 8.56 | 1.97 | 0.12 | 0.868 | Ni 68% |

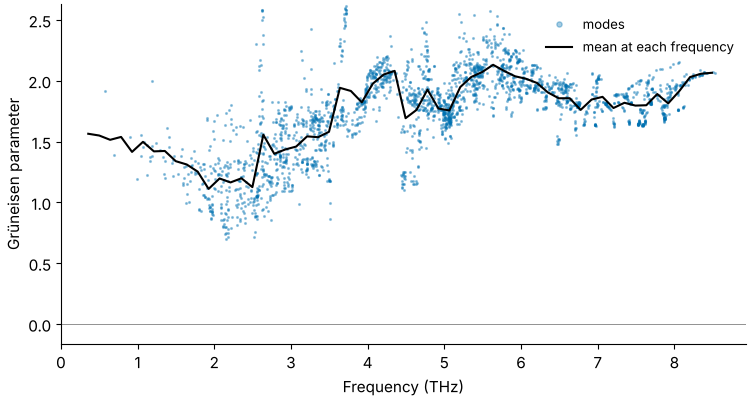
The volume Grüneisen parameters of 2,500 modes of S1 picked at random from the mesh, of which 2 lie outside the plot. A positive one softens as the crystal swells. Modes with a negative one hold 0.0% of the heat capacity at 300 K.

### Expansion to first order

Warming at a fixed cell builds up a thermal pressure, positive in compression, whose slope with temperature is Σ c·γᵢ/V over the modes, where c is a mode's heat capacity. Letting the cell yield turns that into α = S·Σ c·γ/V. At 300 K, Cv = 2.8387 k per atom and V = 16.436 Å³ per atom, so Cv/V = 2.3845 MPa/K.

| Direction | γ, weighted by heat capacity | Thermal pressure's slope (MPa/K) | α (10⁻⁶/K) |
| --- | --- | --- | --- |
| xx | 1.707 | 4.071 | 11.87 |
| yy | 1.707 | 4.071 | 11.87 |
| zz | 1.808 | 4.310 | 13.40 |
| yz | 0.000 | 0.000 | 0.00 |
| xz | 0.000 | 0.000 | 0.00 |
| xy | 0.000 | 0.000 | 0.00 |

The first three add up to a volume coefficient of 37.1×10⁻⁶/K, and the shears are engineering strains. The tensor's principal values are 11.9, 11.9, 13.4×10⁻⁶/K. Zero-point motion alone swells the static cell by 0.47% in volume. The heat capacity at constant pressure adds T·V·α·C·α, which is 0.0551 k per atom at 300 K.

| T (K) | γ = αBV/Cv | α along a (10⁻⁶/K) | along b | along c | α volume | Volume over the static one (%) | Cp (J/(K mol of atoms)) |
| --- | --- | --- | --- | --- | --- | --- | --- |
| 30 | 1.409 | 0.79 | 0.79 | 1.71 | 3.28 | 0.477 | 2.572 |
| 40 | 1.496 | 1.70 | 1.70 | 3.11 | 6.52 | 0.481 | 4.819 |
| 50 | 1.562 | 2.86 | 2.86 | 4.47 | 10.18 | 0.490 | 7.210 |
| 75 | 1.653 | 5.69 | 5.69 | 7.31 | 18.69 | 0.526 | 12.534 |
| 100 | 1.691 | 7.75 | 7.75 | 9.31 | 24.81 | 0.581 | 16.286 |
| 125 | 1.711 | 9.11 | 9.11 | 10.63 | 28.85 | 0.649 | 18.763 |
| 150 | 1.721 | 10.00 | 10.00 | 11.52 | 31.52 | 0.724 | 20.414 |
| 200 | 1.732 | 11.03 | 11.03 | 12.55 | 34.61 | 0.891 | 22.360 |
| 250 | 1.737 | 11.56 | 11.56 | 13.09 | 36.22 | 1.068 | 23.415 |
| 300 | 1.740 | 11.87 | 11.87 | 13.40 | 37.14 | 1.252 | 24.061 |
| 350 | 1.741 | 12.06 | 12.06 | 13.60 | 37.72 | 1.439 | 24.497 |
| 400 | 1.742 | 12.19 | 12.19 | 13.73 | 38.10 | 1.628 | 24.816 |
| 450 | 1.743 | 12.27 | 12.27 | 13.82 | 38.36 | 1.820 | 25.065 |
| 500 | 1.744 | 12.34 | 12.34 | 13.88 | 38.56 | 2.012 | 25.269 |
| 600 | 1.744 | 12.42 | 12.42 | 13.97 | 38.81 | 2.399 | 25.597 |
| 700 | 1.745 | 12.47 | 12.47 | 14.02 | 38.96 | 2.788 | 25.864 |
| 800 | 1.745 | 12.50 | 12.50 | 14.06 | 39.06 | 3.178 | 26.099 |
| 900 | 1.745 | 12.53 | 12.53 | 14.08 | 39.13 | 3.569 | 26.315 |
| 1000 | 1.745 | 12.54 | 12.54 | 14.10 | 39.18 | 3.961 | 26.518 |

Under 30 K the mesh is too coarse for the few modes that count.

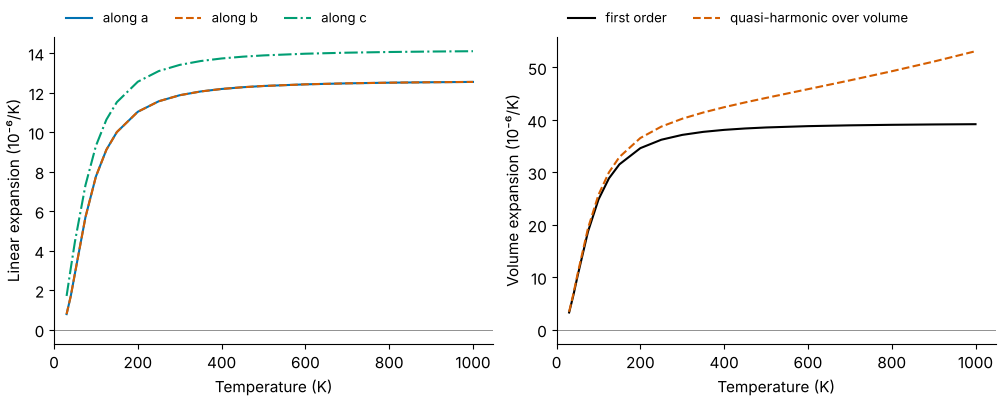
The coefficients of thermal expansion of S1, along the conventional cell's axes to first order (left) and of its volume (right). The quasi-harmonic curve ends where its least free energy leaves the volumes in the fit, or at 1,000 K.

### The quasi-harmonic approximation over volume

At each of these volumes the cell's shape and the atoms were relaxed in the static potential, and the phonons were calculated again. Energies are in meV per atom, the static one being measured from the static minimum.

| Change (%) | Volume (Å³/atom) | Static energy | Static pressure (GPa) | Lowest mode (THz) | Mean (THz) | Phonons' free energy at 0 K | 300 K | 600 K | 900 K | In the fit |
| --- | --- | --- | --- | --- | --- | --- | --- | --- | --- | --- |
| −3.5 | 15.861 | 7.53 | 4.340 | 0.30 | 5.127 | 31.81 | −19.63 | −150.47 | −321.08 | yes |
| −2.0 | 16.107 | 2.39 | 2.372 | 0.29 | 4.991 | 30.96 | −21.74 | −154.49 | −327.05 | yes |
| −1.0 | 16.272 | 0.58 | 1.151 | 0.29 | 4.903 | 30.41 | −23.14 | −157.17 | −331.04 | yes |
| 0.0 | 16.436 | 0.00 | 0.000 | 0.29 | 4.815 | 29.87 | −24.57 | −159.90 | −335.10 | yes |
| 1.0 | 16.601 | 0.56 | −1.084 | 0.28 | 4.728 | 29.33 | −26.00 | −162.65 | −339.20 | yes |
| 2.0 | 16.765 | 2.20 | −2.103 | 0.28 | 4.642 | 28.80 | −27.45 | −165.44 | −343.34 | yes |
| 3.5 | 17.011 | 6.54 | −3.520 | 0.27 | 4.517 | 28.02 | −29.61 | −169.59 | −349.53 | yes |
| 5.0 | 17.258 | 12.97 | −4.814 | 0.27 | 4.395 | 27.27 | −31.77 | −173.77 | −355.75 | yes |
| 7.0 | 17.587 | 24.47 | −6.358 | 0.25 | 4.235 | 26.27 | −34.74 | −179.52 | −364.32 | yes |
| 9.5 | 17.998 | 42.97 | −8.027 | 0.25 | 4.046 | 25.10 | −38.41 | −186.64 | −374.94 | yes |

The static energy is fitted by a third-order Birch–Murnaghan curve, which gives the calculated pressures within 0.02 GPa, and the phonons' free energy by a parabola, which misses it at 300 K by at most 0.023 meV per atom. Their sum F is least at the equilibrium volume. There B = V·∂²F/∂V², α = (∂s/∂V)/B with s the entropy, and Cp = Cv + T·V·B·α².

| T (K) | Volume (Å³/atom) | B (GPa) | α volume (10⁻⁶/K) | The same to first order | Cp (J/(K mol of atoms)) |
| --- | --- | --- | --- | --- | --- |
| 0 | 16.5142 | 109.7 | 0.0 | 0.0 | 0.000 |
| 50 | 16.5169 | 109.5 | 10.6 | 10.2 | 7.314 |
| 75 | 16.5228 | 109.2 | 19.3 | 18.7 | 12.668 |
| 100 | 16.5324 | 108.7 | 25.7 | 24.8 | 16.419 |
| 125 | 16.5441 | 108.1 | 30.0 | 28.9 | 18.887 |
| 150 | 16.5570 | 107.5 | 32.9 | 31.5 | 20.528 |
| 200 | 16.5858 | 106.3 | 36.5 | 34.6 | 22.463 |
| 250 | 16.6173 | 105.0 | 38.7 | 36.2 | 23.516 |
| 300 | 16.6499 | 103.8 | 40.2 | 37.1 | 24.167 |
| 350 | 16.6841 | 102.5 | 41.4 | 37.7 | 24.616 |
| 400 | 16.7193 | 101.2 | 42.4 | 38.1 | 24.953 |
| 450 | 16.7551 | 99.8 | 43.3 | 38.4 | 25.224 |
| 500 | 16.7915 | 98.5 | 44.2 | 38.6 | 25.456 |
| 600 | 16.8673 | 95.8 | 45.9 | 38.8 | 25.856 |
| 700 | 16.9464 | 93.1 | 47.5 | 39.0 | 26.218 |
| 800 | 17.0286 | 90.3 | 49.3 | 39.1 | 26.571 |
| 900 | 17.1141 | 87.5 | 51.1 | 39.1 | 26.931 |
| 1000 | 17.2038 | 84.7 | 53.1 | 39.2 | 27.311 |

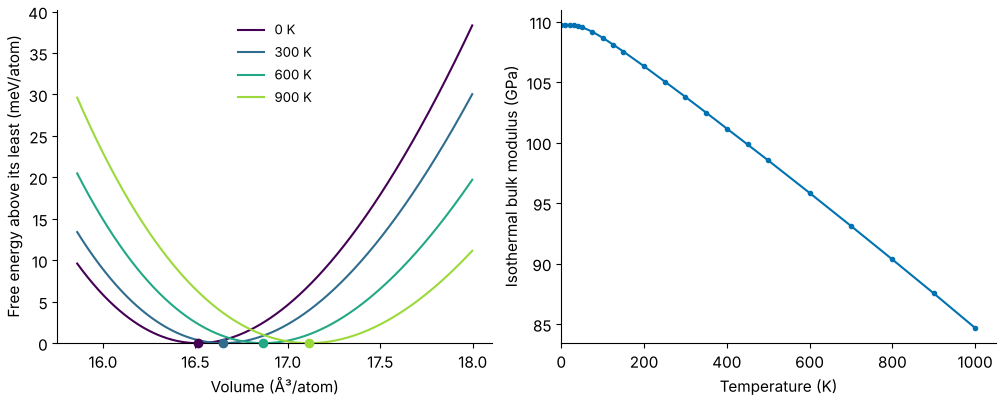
The fitted quasi-harmonic free energy of S1 against volume, each curve measured from its own lowest value, with a dot on each minimum that lies inside the range (left). The bulk modulus is the curvature at the minimum (right).

### Error bars

The first-order calculation was repeated with a supercell of 1296 atoms, a mesh of 10×6×6 and strains of ±1.0%. Its lowest mode is 0.39 THz. At 300 K the two runs give the following.

| Run | α along a (10⁻⁶/K) | along b | along c | α volume | γ = αBV/Cv | Static B (GPa) | Cp (J/(K mol of atoms)) | Entropy (J/(K mol of atoms)) |
| --- | --- | --- | --- | --- | --- | --- | --- | --- |
| Main | 11.87 | 11.87 | 13.40 | 37.14 | 1.74 | 111.69 | 24.06 | 34.23 |
| Repeated | 11.83 | 11.83 | 13.38 | 37.05 | 1.74 | 111.74 | 24.06 | 34.23 |

The fit over volume was repeated without an outer volume.

| Fit | B (GPa) | α volume (10⁻⁶/K) |
| --- | --- | --- |
| All volumes | 103.77 | 40.22 |
| Without the smallest | 103.90 | 40.22 |
| Without the largest | 103.67 | 40.28 |

The potential was tested against r²SCAN+rVV10 in a cell of 18 atoms of S1, at rest and with every atom moved at random by about 0.06 Å along each axis, one way and then the opposite way. The part of the forces that changes sign is harmonic, and the part that keeps its sign is anharmonic.

| Part | DFT's rms force (eV/Å) | The potential's over DFT's, by least squares | Rms miss |
| --- | --- | --- | --- |
| Harmonic | 0.5534 | 1.01 | 3% |
| Anharmonic | 0.1190 | 1.01 | 4% |

Scaling each set of constants to match DFT gives a further row. The expansion goes as the cubic constants over the square of the harmonic ones, γ as their plain ratio, B as the harmonic ones, and the entropy as −1.5R times their logarithm.

| Value | Source | Arithmetic | Change |
| --- | --- | --- | --- |
| Volume expansion, first order (10⁻⁶/K) | supercell, mesh and strain | 37.05 − 37.14 | −0.09 |
| Volume expansion, first order (10⁻⁶/K) | the two theories | 40.22 − 37.14 | 3.08 |
| Volume expansion, first order (10⁻⁶/K) | the potential against DFT | 37.14 × (1.01²/1.01 − 1) | 0.37 |
| Volume expansion, quasi-harmonic over volume (10⁻⁶/K) | the two theories | 37.14 − 40.22 | −3.08 |
| Volume expansion, quasi-harmonic over volume (10⁻⁶/K) | the fit's range | 40.28 − 40.22 | 0.06 |
| Volume expansion, quasi-harmonic over volume (10⁻⁶/K) | the potential against DFT | 40.22 × (1.01²/1.01 − 1) | 0.40 |
| Grüneisen parameter, αBV/Cv | supercell, mesh and strain | 1.74 − 1.74 | 0.00 |
| Grüneisen parameter, αBV/Cv | the two theories | 3.08 × 0.0468, which is BV/Cv in 10⁶ K | 0.14 |
| Grüneisen parameter, αBV/Cv | the potential against DFT | 1.74 × (1.01/1.01 − 1) | 0.00 |
| Cp (J/(K mol of atoms)) | supercell, mesh and strain | 24.06 − 24.06 | 0.00 |
| Cp (J/(K mol of atoms)) | the expansion's bar | 2 × 3.10/37.14 × 0.46, which is Cp − Cv | 0.08 |
| Vibrational entropy (J/(K mol of atoms)) | supercell, mesh and strain | 34.23 − 34.23 | 0.00 |
| Vibrational entropy (J/(K mol of atoms)) | the potential against DFT | 1.5R × ln 1.01 | 0.12 |
| Static bulk modulus (GPa) | supercell, mesh and strain | 111.74 − 111.69 | 0.05 |
| Static bulk modulus (GPa) | the potential against DFT | 111.69 × (1/1.01 − 1) | −1.11 |
| Bulk modulus, quasi-harmonic over volume (GPa) | the fit's range | 103.90 − 103.77 | 0.13 |
| Bulk modulus, quasi-harmonic over volume (GPa) | the potential against DFT | 103.77 × (1/1.01 − 1) | −1.03 |

A value's bar is the root of the sum of the squares of its changes, and at least one in the last place that is printed.

## The polymorph's values

| At 300 K | Value | Error bar | The bar covers |
| --- | --- | --- | --- |
| Volume expansion, first order (10⁻⁶/K) | 37.1 | ±3.1 | supercell, mesh and strain; the two theories; the potential against DFT |
| Volume expansion, quasi-harmonic over volume (10⁻⁶/K) | 40.2 | ±3.1 | the two theories; the fit's range; the potential against DFT |
| Grüneisen parameter, αBV/Cv | 1.74 | ±0.14 | supercell, mesh and strain; the two theories; the potential against DFT |
| Cp (J/(K mol of atoms)) | 24.06 | ±0.08 | supercell, mesh and strain; the expansion's bar |
| Vibrational entropy (J/(K mol of atoms)) | 34.23 | ±0.12 | supercell, mesh and strain; the potential against DFT |
| Static bulk modulus (GPa) | 111.7 | ±1.1 | supercell, mesh and strain; the potential against DFT |
| Bulk modulus, quasi-harmonic over volume (GPa) | 103.8 | ±1.0 | the fit's range; the potential against DFT |
| Cp (J/(g K)) | 0.314 | ±0.001 | supercell, mesh and strain; the expansion's bar |
| Debye temperature of the hot limit, from the mean square frequency (K) | 319 | not calculated | nothing |

The linear expansion of S1 at 300 K, to first order and in 10⁻⁶/K, is:

| Run | Along a | Along b | Along c | Least principal value | Middle | Greatest |
| --- | --- | --- | --- | --- | --- | --- |
| Main | 11.9 | 11.9 | 13.4 | 11.9 | 11.9 | 13.4 |
| Repeated with other settings | 11.8 | 11.8 | 13.4 | 11.8 | 11.8 | 13.4 |

No bar covers anharmonicity beyond the quasi-harmonic level or the functional's error. The test against DFT enters only as overall ratios of the forces in a fixed cell, and strains nothing, so the potential's error can be far over these bars, most of all in the bulk modulus. Values above room temperature assume that the phase survives. The electrons' heat capacity is left out.
